# The vibrations of TiBe2Se3O10

The nominal charges in TiBe2Se3O10 are Ti +4, Be +2, Se +4 and O -2. These are the harmonic vibrations of its low states, in a learned interatomic potential.

## S1, at 0.0 meV/atom

Harmonic phonons, in a supercell of 64 atoms: the mean frequency is 13.63 THz and the highest 29.83 THz.
At Γ, in THz: 0.00 0.00 0.00 2.65 3.38 4.11 4.33 4.60 4.72 5.47 6.38 6.66 7.13 7.61 7.88 8.20 8.20 8.98 9.65 10.09 10.43 10.97 11.49 12.12 12.98 13.23 13.83 14.01 14.46 14.90 16.20 16.33 18.08 19.05 20.32 20.75 21.16 21.35 22.44 22.90 23.52 23.80 24.60 25.05 25.98 27.61 28.56 28.91
This small supercell only interpolates most wave vectors, so imaginary modes in it are weak evidence of instability. They came out at q = (0.333, 0, 0), 1.16i THz; q = (0, 0.5, 0.5), 1.12i THz; q = (0.5, 0.5, 0), 0.97i THz; q = (0.333, 0.333, 0), 0.81i THz.
On the mesh, 0.8% of the modes came out below 0.3i THz. Imaginary modes count as real in what follows.
The zero-point energy is 84.7 meV/atom. The vibrational free energy is 60.7 meV/atom at 300 K and -123.9 at 900 K, with entropies of 2.01 and 4.77 k per atom.

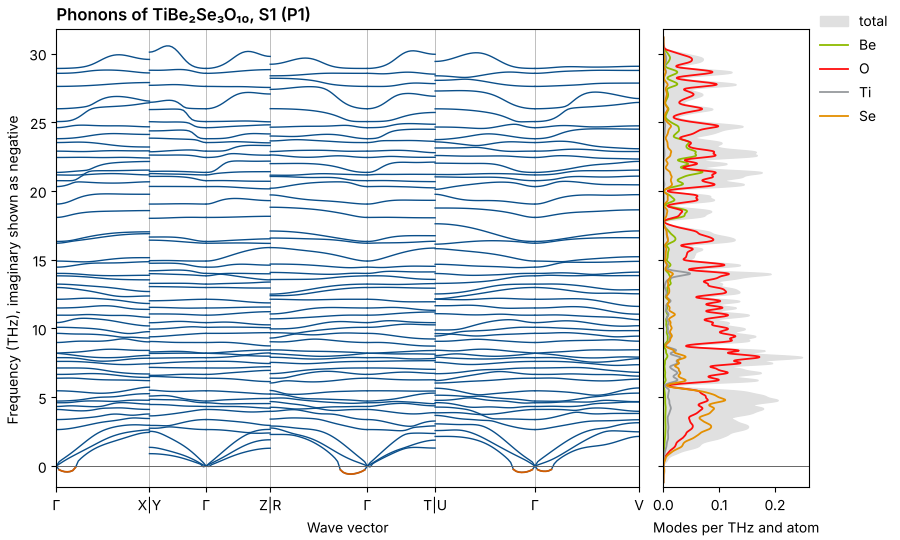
The phonon dispersion of S1, the lowest state, and its density of states by element, from finite displacements in a supercell of 1024 atoms in the learned potential, with no splitting of longitudinal and transverse optical modes at Γ. A branch dips to 0.59i THz, but only where it is interpolated: at the wave vectors that the supercell holds, none is imaginary. The search's smaller supercell had given 1.16i THz at q = (0.333, 0, 0), which this one doesn't bear out. The top tenth of the frequency range, which ends near 30.6 THz, is 73% O and 19% Be by kinetic energy, and the lowest 15% of the modes are 54% Se and 36% O.

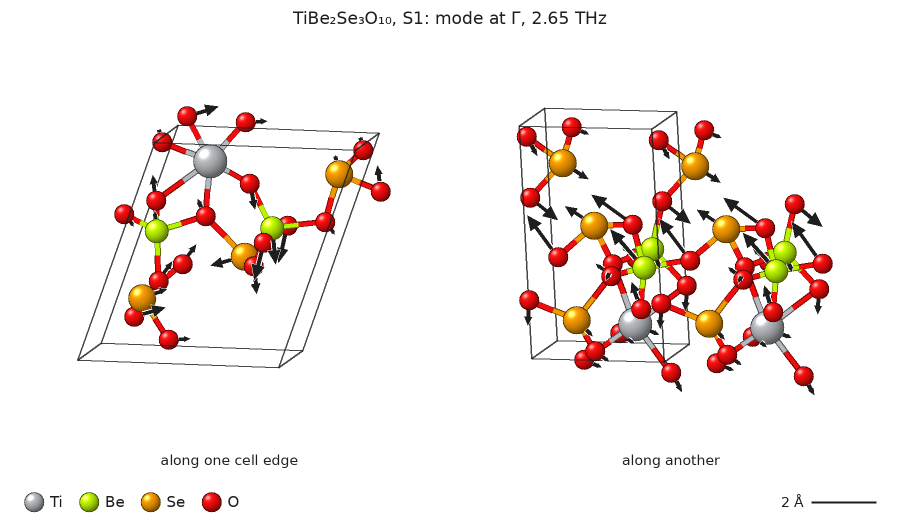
The lowest optical mode at Γ, in S1: 2.65 THz (88 cm⁻¹). By kinetic energy it is 58% Se and 35% O. The arrows give the atoms' displacements, much enlarged and seen along two edges of the cell. Those under 15% of the largest are left out.

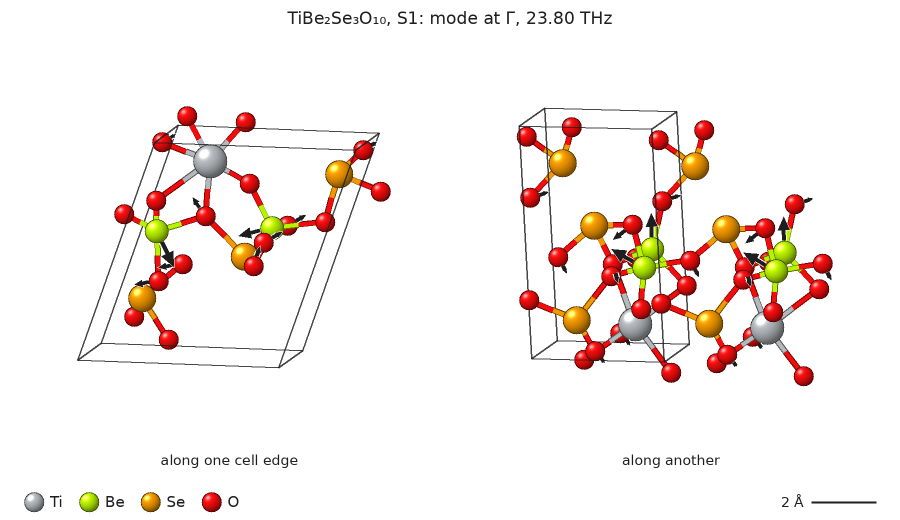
The mode at Γ in which Be carries most of the motion, in S1: 23.80 THz (794 cm⁻¹). By kinetic energy it is 55% Be and 38% O. The arrows give the atoms' displacements, much enlarged and seen along two edges of the cell. Those under 15% of the largest are left out.

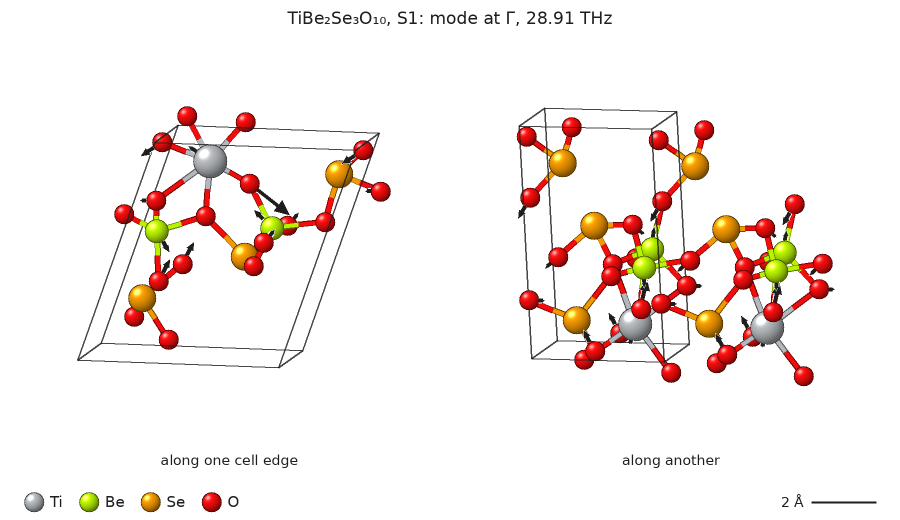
The highest mode at Γ, in S1: 28.91 THz (964 cm⁻¹). By kinetic energy it is 81% O. The arrows give the atoms' displacements, much enlarged and seen along two edges of the cell. Those under 15% of the largest are left out.

## S2, at +6.4 meV/atom

Harmonic phonons, in a supercell of 64 atoms: the mean frequency is 13.33 THz and the highest 30.74 THz.
At Γ, in THz: 0.00 0.00 0.00 3.13 3.64 3.90 3.99 4.61 5.04 5.23 5.66 5.87 6.40 6.69 7.01 7.63 8.53 8.83 9.00 9.67 10.23 10.66 11.65 11.74 11.94 12.83 13.43 13.77 13.91 14.65 14.89 15.43 17.55 19.19 19.51 20.13 21.35 21.74 21.90 22.51 22.91 23.02 23.91 24.87 26.53 27.51 29.13 29.67
This small supercell only interpolates most wave vectors, so imaginary modes in it are weak evidence of instability. They came out at q = (0, 0.5, 0), 2.45i THz; q = (0, 0, 0.5), 2.24i THz; q = (0, 0.333, 0), 2.22i THz; q = (0, 0, 0.333), 2.01i THz.
On the mesh, 1.2% of the modes came out below 0.3i THz. Imaginary modes count as real in what follows.
The zero-point energy is 82.9 meV/atom. The vibrational free energy is 58.4 meV/atom at 300 K and -129.4 at 900 K, with entropies of 2.07 and 4.84 k per atom.

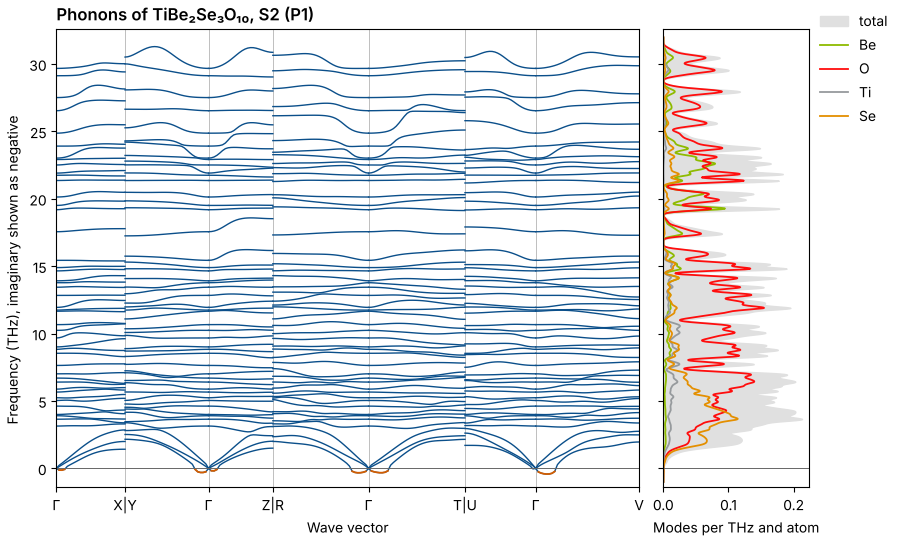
The phonon dispersion of S2, at +6.4 meV/atom, and its density of states by element, from finite displacements in a supercell of 1024 atoms in the learned potential, with no splitting of longitudinal and transverse optical modes at Γ. A branch dips to 0.43i THz, but only where it is interpolated: at the wave vectors that the supercell holds, none is imaginary. The search's smaller supercell had given 2.45i THz at q = (0, 0.5, 0), which this one doesn't bear out. The top tenth of the frequency range, which ends near 31.4 THz, is 77% O by kinetic energy, and the lowest 15% of the modes are 52% Se and 39% O.

## S3, at +8.0 meV/atom

Harmonic phonons, in a supercell of 64 atoms: the mean frequency is 13.42 THz and the highest 30.66 THz.
At Γ, in THz: 0.00 0.00 0.00 2.75 3.14 3.61 4.11 4.45 4.73 5.02 5.33 5.80 6.52 6.89 7.51 7.95 8.06 8.38 8.84 10.10 10.40 10.76 11.12 11.40 12.46 12.87 13.41 14.17 14.55 15.43 15.63 15.89 18.29 18.88 19.59 20.61 21.12 21.55 21.77 22.30 22.81 23.20 23.89 25.32 27.39 28.37 28.96 29.29
This small supercell only interpolates most wave vectors, so imaginary modes in it are weak evidence of instability. They came out at q = (0.5, 0.5, 0), 1.37i THz; q = (0.333, -0.333, 0), 0.88i THz; q = (0.333, 0.333, 0), 0.83i THz; q = (0.5, 0.5, 0.5), 0.80i THz.
On the mesh, 0.9% of the modes came out below 0.3i THz. Imaginary modes count as real in what follows.
The zero-point energy is 83.4 meV/atom. The vibrational free energy is 58.0 meV/atom at 300 K and -131.3 at 900 K, with entropies of 2.10 and 4.87 k per atom.

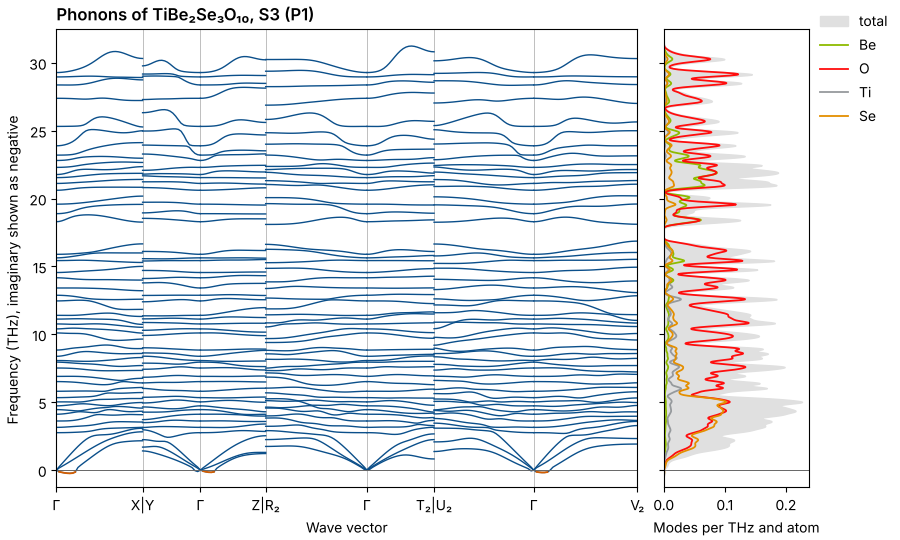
The phonon dispersion of S3, at +8.0 meV/atom, and its density of states by element, from finite displacements in a supercell of 1024 atoms in the learned potential, with no splitting of longitudinal and transverse optical modes at Γ. A branch dips to 0.25i THz, but only where it is interpolated: at the wave vectors that the supercell holds, none is imaginary. The search's smaller supercell had given 1.37i THz at q = (0.5, 0.5, 0), which this one doesn't bear out. The top tenth of the frequency range, which ends near 31.3 THz, is 81% O by kinetic energy, and the lowest 15% of the modes are 49% Se and 43% O.
